# Thermoelectric transport: Si3Ge3C10Se2S2N20F20, polymorph S7

The bands are VASP's, in r²SCAN, with a Hubbard U where the polymorph has one.

The nominal charges in Si3Ge3C10Se2S2N20F20 are Si +4, Ge +4, C +4, Se +4, S +4, N -3 and F -1.

## Thermoelectric transport in Si3Ge3C10Se2S2N20F20 (S7)

The values are those of state S7, which stands for the polymorph. The bands, and any rates of scattering, are those of the calculation of the carriers.

### From the bands alone

The Seebeck coefficient S is the mean entropy that a carrier takes with it, over its charge. It depends on how the time between collisions changes with energy, and not on its size, so with few carriers, all of one kind, the bands nearly settle it. Rigid bands are filled to each doping. Two simple models show how much it hangs on the scattering: one time for all carriers, and a rate in proportion to the density of states, as sound waves give. σ/τ is the conductivity for each second of that one time. A mean S is tr(σS)/tr σ, in which each direction counts by its conductivity, so off-diagonal terms can put it outside the three entries shown. The second model's rate can turn the sign of S, which is that model's doing and no prediction. Where heat excites about as many carriers as the doping gives, electrons and holes cancel in S, which then hangs on the gap and on the ratio of their times.

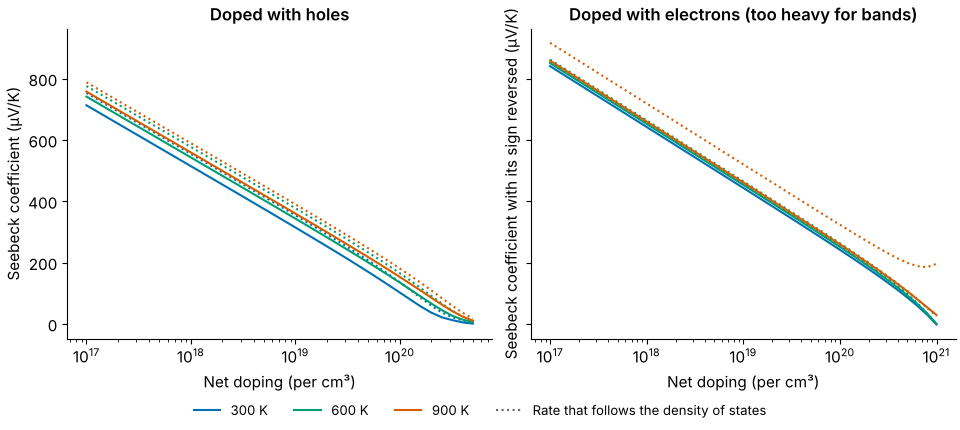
The Seebeck coefficient of Si3Ge3C10Se2S2N20F20 (S7) from its bands alone, for grains side by side. Solid lines give every carrier the same time between collisions, and dotted ones a rate of scattering in proportion to the density of states. Where the carriers are too heavy for bands, the values are only formal.

With holes, BoltzTraP2's sums give the following, with S in μV/K:

| T (K) | Net doping per cm³ | Fermi level into the band (eV) | S xx | S yy | S zz | Mean S | Mean S in the second model | σ/τ (S/(m s)) |
| --- | --- | --- | --- | --- | --- | --- | --- | --- |
| 300 | 10¹⁷ | −0.177 | +713 | +629 | +616 | +713 | +753 | 9.21×10¹⁵ |
| 300 | 3×10¹⁷ | −0.149 | +618 | +534 | +521 | +618 | +658 | 2.76×10¹⁶ |
| 300 | 10¹⁸ | −0.117 | +515 | +430 | +417 | +514 | +554 | 9.21×10¹⁶ |
| 300 | 3×10¹⁸ | −0.089 | +420 | +335 | +322 | +419 | +459 | 2.76×10¹⁷ |
| 300 | 10¹⁹ | −0.056 | +315 | +229 | +216 | +314 | +354 | 9.19×10¹⁷ |
| 300 | 3×10¹⁹ | −0.023 | +217 | +128 | +114 | +216 | +255 | 2.74×10¹⁸ |
| 300 | 10²⁰ | +0.028 | +102 | +12 | +13 | +102 | +136 | 8.85×10¹⁸ |
| 300 | 3×10²⁰ | +0.191 | +13 | +9 | +33 | +13 | +25 | 2.14×10¹⁹ |
| 600 | 10¹⁷ | −0.372 | +741 | +668 | +678 | +741 | +776 | 8.65×10¹⁵ |
| 600 | 3×10¹⁷ | −0.316 | +647 | +573 | +583 | +647 | +681 | 2.60×10¹⁶ |
| 600 | 10¹⁸ | −0.253 | +543 | +469 | +480 | +543 | +577 | 8.65×10¹⁶ |
| 600 | 3×10¹⁸ | −0.196 | +448 | +374 | +385 | +448 | +482 | 2.59×10¹⁷ |
| 600 | 10¹⁹ | −0.132 | +343 | +270 | +282 | +343 | +377 | 8.62×10¹⁷ |
| 600 | 3×10¹⁹ | −0.069 | +246 | +172 | +189 | +246 | +280 | 2.57×10¹⁸ |
| 600 | 10²⁰ | +0.018 | +135 | +64 | +105 | +135 | +165 | 8.29×10¹⁸ |
| 600 | 3×10²⁰ | +0.197 | +31 | +19 | +89 | +31 | +48 | 2.09×10¹⁹ |
| 900 | 10¹⁷ | −0.575 | +758 | +695 | +733 | +758 | +788 | 8.18×10¹⁵ |
| 900 | 3×10¹⁷ | −0.490 | +663 | +601 | +639 | +663 | +693 | 2.45×10¹⁶ |
| 900 | 10¹⁸ | −0.396 | +559 | +497 | +535 | +559 | +589 | 8.17×10¹⁶ |
| 900 | 3×10¹⁸ | −0.311 | +464 | +402 | +441 | +464 | +495 | 2.45×10¹⁷ |
| 900 | 10¹⁹ | −0.215 | +360 | +298 | +338 | +360 | +390 | 8.14×10¹⁷ |
| 900 | 3×10¹⁹ | −0.123 | +263 | +202 | +248 | +263 | +293 | 2.42×10¹⁸ |
| 900 | 10²⁰ | −0.002 | +153 | +98 | +162 | +153 | +181 | 7.81×10¹⁸ |
| 900 | 3×10²⁰ | +0.204 | +47 | +33 | +110 | +47 | +65 | 2.00×10¹⁹ |

With four different tenths of the k-points left out of the fit, the mean S at 300 K and 10¹⁹ holes per cm³ is +314.6, +314.6, +314.5 and +314.7.

With electrons, which are too heavy for band transport, so that these are formal values, BoltzTraP2's sums give the following, with S in μV/K:

| T (K) | Net doping per cm³ | Fermi level into the band (eV) | S xx | S yy | S zz | Mean S | Mean S in the second model | σ/τ (S/(m s)) |
| --- | --- | --- | --- | --- | --- | --- | --- | --- |
| 300 | 10¹⁷ | −0.212 | −811 | −847 | −780 | −841 | −856 | 4.66×10¹⁴ |
| 300 | 3×10¹⁷ | −0.184 | −717 | −753 | −686 | −746 | −761 | 1.40×10¹⁵ |
| 300 | 10¹⁸ | −0.153 | −613 | −649 | −582 | −642 | −657 | 4.66×10¹⁵ |
| 300 | 3×10¹⁸ | −0.124 | −518 | −554 | −487 | −547 | −563 | 1.40×10¹⁶ |
| 300 | 10¹⁹ | −0.093 | −415 | −450 | −383 | −443 | −459 | 4.65×10¹⁶ |
| 300 | 3×10¹⁹ | −0.064 | −320 | −355 | −287 | −348 | −363 | 1.39×10¹⁷ |
| 300 | 10²⁰ | −0.030 | −217 | −248 | −180 | −242 | −257 | 4.56×10¹⁷ |
| 300 | 3×10²⁰ | +0.007 | −128 | −145 | −76 | −139 | −152 | 1.29×10¹⁸ |
| 300 | 10²¹ | +0.081 | −53 | −1 | +10 | +2 | +2 | 2.78×10¹⁸ |
| 600 | 10¹⁷ | −0.454 | −876 | −854 | −819 | −851 | −862 | 3.33×10¹⁴ |
| 600 | 3×10¹⁷ | −0.397 | −781 | −759 | −724 | −756 | −768 | 1.00×10¹⁵ |
| 600 | 10¹⁸ | −0.335 | −677 | −655 | −621 | −652 | −664 | 3.33×10¹⁵ |
| 600 | 3×10¹⁸ | −0.278 | −583 | −560 | −526 | −557 | −569 | 9.99×10¹⁵ |
| 600 | 10¹⁹ | −0.215 | −479 | −456 | −422 | −453 | −465 | 3.32×10¹⁶ |
| 600 | 3×10¹⁹ | −0.158 | −385 | −361 | −327 | −358 | −369 | 9.89×10¹⁶ |
| 600 | 10²⁰ | −0.092 | −282 | −254 | −221 | −251 | −263 | 3.21×10¹⁷ |
| 600 | 3×10²⁰ | −0.025 | −189 | −150 | −122 | −147 | −160 | 8.84×10¹⁷ |
| 600 | 10²¹ | +0.083 | −103 | 0 | −14 | 0 | −25 | 1.80×10¹⁸ |
| 900 | 10¹⁷ | −0.703 | −1069 | −853 | −941 | −858 | −917 | 2.50×10¹⁴ |
| 900 | 3×10¹⁷ | −0.617 | −975 | −758 | −846 | −764 | −822 | 7.49×10¹⁴ |
| 900 | 10¹⁸ | −0.524 | −871 | −654 | −743 | −660 | −719 | 2.49×10¹⁵ |
| 900 | 3×10¹⁸ | −0.439 | −777 | −560 | −648 | −565 | −624 | 7.48×10¹⁵ |
| 900 | 10¹⁹ | −0.345 | −674 | −456 | −545 | −461 | −520 | 2.49×10¹⁶ |
| 900 | 3×10¹⁹ | −0.259 | −581 | −360 | −453 | −366 | −426 | 7.39×10¹⁶ |
| 900 | 10²⁰ | −0.161 | −484 | −253 | −357 | −260 | −323 | 2.39×10¹⁷ |
| 900 | 3×10²⁰ | −0.064 | −410 | −149 | −289 | −157 | −234 | 6.53×10¹⁷ |
| 900 | 10²¹ | +0.084 | −393 | +3 | −356 | −29 | −196 | 1.35×10¹⁸ |

With four different tenths of the k-points left out of the fit, the mean S at 300 K and 10¹⁹ electrons per cm³ is −443.4, −443.5, −443.5 and −443.4.

### Limits

The error bar on a Seebeck coefficient from the bands alone is its largest change when a tenth of the k-points is left out of the fit. That covers the sampling alone, and not the functional or the model. Along (0.00, 1.00, 0.00) and [0 0 1] the holes' mass is over 3, so their motion that way would be by hopping, and band transport's values along it aren't to be believed. No power factor is given for holes. It would need the static permittivity and the elastic constants of this cell from DFT. No power factor is given for electrons. The electrons' conductivity mass is over 3 electron masses, so they would go only about an atomic spacing between collisions, and band transport doesn't describe them. The electrons are so heavy that they may hop, and the Seebeck coefficient of a band then doesn't apply. The bands are taken as rigid, and as they are at 0 K. Whether the crystal can be doped so far, or survives these temperatures, isn't decided here.
